# Powder patterns and thermal motion: Os5Pd3, polymorph S2

DFT here is VASP in r²SCAN+rVV10.

Os5Pd3 is treated as an alloy, with no charges.

The phonons here are calculated in the learned interatomic potential that was used for the structure search.

A powder pattern is how a laboratory would recognise the phase. The lines' places follow from the cell by Bragg's law, λ = 2d sin θ, and their strengths from the structure factor F = Σ f·exp(−2π² g·U·g)·exp(2πi g·r), summed over the atoms. Here g is the reciprocal vector of length 1/d, r an atom's place, U its tensor of mean square displacements, and f its scattering strength. For X-rays f starts at the atomic number and falls with sin θ/λ, and for neutrons it's a fixed length, which doesn't grow with the atomic number. Both come from standard tables for neutral, natural atoms. The wavelength is set to λ = 1.5406 Å (copper Kα₁) throughout.

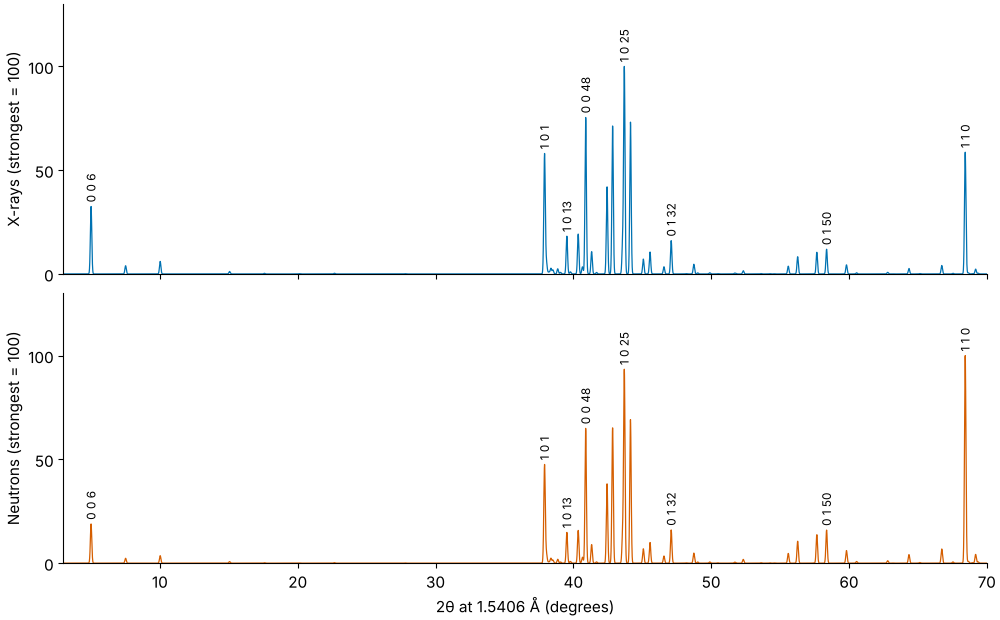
The calculated powder pattern of S2, for X-rays (top) and neutrons (bottom). Lines are given a full width of 0.12°, and some strong peaks are labelled, in the conventional cell of S2, by the reflection that adds the most at their top.

## Polymorph S2

DFT's static cell, in R3m, has a = 2.735, b = 2.735 and c = 105.542 Å, with α = 90.0°, β = 90.0° and γ = 120.0°. The thermal strain comes from the learned potential's phonons in twelve strained cells. To first order it is the elastic compliance times Σ E·γ/V, where E is a mode's energy with its zero-point part, γ its Grüneisen tensor and V the volume. At 300 K that gives 0.19%, 0.19% and 0.28% along a, b and c. The cell then has a = 2.740, b = 2.740 and c = 105.840 Å, with α = 90.0°, β = 90.0° and γ = 120.0°, which is 0.7% larger in volume. The fractional coordinates are left as DFT's.

### Thermal motion

An atom of mass m has U = Σ E·e·e*/(m·ω²), averaged over the mesh's wave vectors and summed over the branches, where E is a mode's energy with its zero-point part and e the atom's part of its eigenvector. These come from the learned potential's harmonic phonons, on a mesh of 24×24×2. A finite mesh misses a little of the longest waves' motion. At 300 K the distinct sites have the following, in Å², with B = 8π²U for the mean.

| Element and Wyckoff letter | x | y | z | Least U | Middle | Greatest | Mean U | B |
| --- | --- | --- | --- | --- | --- | --- | --- | --- |
| Pd a | 0.3333 | 0.6667 | 0.1104 | 0.0045 | 0.0047 | 0.0047 | 0.0046 | 0.37 |
| Pd a | 0.6667 | 0.3333 | 0.1536 | 0.0032 | 0.0037 | 0.0037 | 0.0036 | 0.28 |
| Pd a | 0.0000 | 0.0000 | 0.1320 | 0.0042 | 0.0045 | 0.0045 | 0.0044 | 0.35 |
| Pd a | 0.6667 | 0.3333 | 0.0889 | 0.0045 | 0.0047 | 0.0047 | 0.0047 | 0.37 |
| Pd a | 0.0000 | 0.0000 | 0.0672 | 0.0043 | 0.0047 | 0.0047 | 0.0046 | 0.36 |
| Pd a | 0.6667 | 0.3333 | 0.0455 | 0.0033 | 0.0036 | 0.0036 | 0.0035 | 0.28 |
| Os a | 0.0000 | 0.0000 | 0.2766 | 0.0017 | 0.0017 | 0.0018 | 0.0018 | 0.14 |
| Os a | 0.6667 | 0.3333 | 0.0046 | 0.0017 | 0.0017 | 0.0019 | 0.0018 | 0.14 |
| Os a | 0.0000 | 0.0000 | 0.3175 | 0.0018 | 0.0018 | 0.0019 | 0.0018 | 0.15 |
| Os a | 0.3333 | 0.6667 | 0.2970 | 0.0018 | 0.0018 | 0.0019 | 0.0018 | 0.14 |
| Os a | 0.0000 | 0.0000 | 0.1949 | 0.0017 | 0.0017 | 0.0019 | 0.0018 | 0.14 |
| Os a | 0.3333 | 0.6667 | 0.2562 | 0.0017 | 0.0017 | 0.0018 | 0.0018 | 0.14 |
| Os a | 0.0000 | 0.0000 | 0.2358 | 0.0018 | 0.0018 | 0.0019 | 0.0018 | 0.14 |
| Os a | 0.3333 | 0.6667 | 0.2153 | 0.0018 | 0.0018 | 0.0019 | 0.0018 | 0.15 |
| Os a | 0.3333 | 0.6667 | 0.1749 | 0.0023 | 0.0026 | 0.0026 | 0.0025 | 0.20 |
| Os a | 0.3333 | 0.6667 | 0.0245 | 0.0022 | 0.0022 | 0.0022 | 0.0022 | 0.18 |

| T (K) | Mean U of Pd | Mean U of Os |
| --- | --- | --- |
| 0 | 0.0011 | 0.0006 |
| 100 | 0.0017 | 0.0008 |
| 200 | 0.0029 | 0.0013 |
| 300 | 0.0042 | 0.0019 |
| 400 | 0.0056 | 0.0025 |
| 600 | 0.0083 | 0.0037 |
| 900 | 0.0123 | 0.0055 |

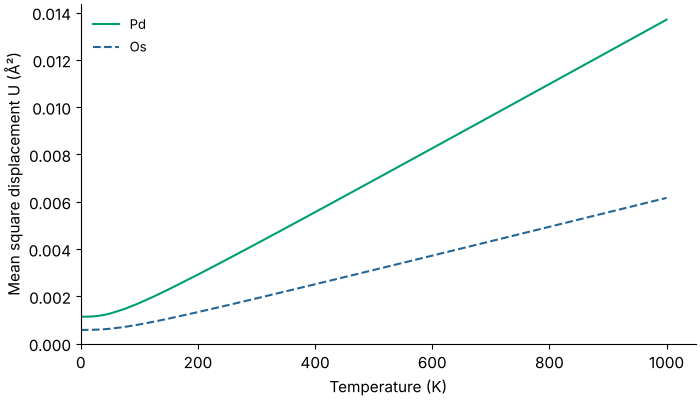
The harmonic mean square displacement along one direction in S2, averaged over directions and over each element's atoms. What remains at 0 K is zero-point motion.

### The strongest X-ray line, worked through

For 1 0 25, d = 2.0698 Å, so 2θ = 43.70° and sin θ/λ = 0.2416 per Å. Each element's sum is over its atoms in the calculated cell of 16, and holds their phases and thermal factors.

| Element | f (electrons) | Sum, real part | Imaginary part |
| --- | --- | --- | --- |
| Pd | 34.77 | 0.195 | −1.007 |
| Os | 61.14 | 3.896 | −7.394 |

Adding f times each sum gives |F| = 545.2 electrons. The line's strength is |F|² times the number of equivalent reflections, 6, times the Lorentz and polarisation factor (1 + cos²2θ)/(sin²θ·cos θ) = 11.8. Neutrons have the same form without the factor 1 + cos²2θ.

### Lines

From 2θ = 3.1° to 70°, 38 distinct reflections reach 1% of the strongest for X-rays or for neutrons. Reflections that overlap are listed apart.

| h k l | d (Å) | 2θ (°) | Equivalents | X-ray F (electrons) | X-ray strength (strongest = 100) | Neutron F (fm) | Neutron strength (strongest = 100) |
| --- | --- | --- | --- | --- | --- | --- | --- |
| 0 0 6 | 17.6400 | 5.01 | 2 | 57.5 | 32.8 | 9.1 | 19.5 |
| 0 0 9 | 11.7600 | 7.51 | 2 | 30.2 | 4.0 | 4.8 | 2.4 |
| 0 0 12 | 8.8200 | 10.02 | 2 | 49.9 | 6.1 | 7.9 | 3.7 |
| 0 0 18 | 5.8800 | 15.06 | 2 | 33.2 | 1.2 | 5.4 | 0.8 |
| 1 0 1 | 2.3721 | 37.90 | 6 | 279.1 | 36.0 | 47.4 | 30.6 |
| 0 1 2 | 2.3704 | 37.93 | 6 | 232.1 | 24.8 | 38.8 | 20.5 |
| 1 0 4 | 2.3633 | 38.05 | 6 | 107.0 | 5.2 | 18.0 | 4.4 |
| 1 0 7 | 2.3440 | 38.37 | 6 | 78.1 | 2.7 | 13.6 | 2.5 |
| 0 1 8 | 2.3355 | 38.52 | 6 | 65.9 | 1.9 | 10.7 | 1.5 |
| 1 0 10 | 2.3153 | 38.87 | 6 | 75.5 | 2.5 | 12.2 | 1.9 |
| 1 0 13 | 2.2780 | 39.53 | 6 | 208.9 | 18.4 | 34.8 | 15.3 |
| 0 1 14 | 2.2639 | 39.79 | 6 | 49.7 | 1.0 | 8.2 | 0.8 |
| 1 0 16 | 2.2334 | 40.35 | 6 | 219.5 | 19.4 | 36.6 | 16.3 |
| 0 1 17 | 2.2172 | 40.66 | 6 | 93.3 | 3.4 | 15.7 | 3.0 |
| 0 0 48 | 2.2050 | 40.89 | 2 | 764.6 | 76.1 | 130.3 | 67.2 |
| 1 0 19 | 2.1830 | 41.33 | 6 | 168.6 | 10.8 | 28.2 | 9.2 |
| 1 0 22 | 2.1280 | 42.44 | 6 | 343.3 | 42.3 | 59.6 | 39.5 |
| 0 1 23 | 2.1089 | 42.85 | 6 | 452.5 | 72.0 | 78.6 | 67.5 |
| 0 0 51 | 2.0753 | 43.58 | 2 | 360.3 | 14.6 | 63.5 | 14.3 |
| 1 0 25 | 2.0698 | 43.70 | 6 | 545.2 | 100.0 | 95.2 | 95.8 |
| 0 1 26 | 2.0499 | 44.14 | 6 | 473.8 | 73.8 | 83.0 | 71.5 |
| 1 0 28 | 2.0096 | 45.08 | 6 | 151.8 | 7.2 | 26.8 | 7.2 |
| 0 1 29 | 1.9893 | 45.56 | 6 | 186.6 | 10.7 | 32.4 | 10.3 |
| 1 0 31 | 1.9484 | 46.58 | 6 | 109.4 | 3.5 | 19.4 | 3.5 |
| 0 1 32 | 1.9279 | 47.10 | 6 | 238.6 | 16.2 | 42.3 | 16.6 |
| 0 1 35 | 1.8667 | 48.74 | 6 | 134.0 | 4.7 | 23.9 | 5.0 |
| 0 1 41 | 1.7469 | 52.33 | 6 | 83.8 | 1.6 | 15.5 | 1.9 |
| 1 0 46 | 1.6518 | 55.59 | 6 | 139.3 | 3.8 | 26.2 | 4.8 |
| 0 1 47 | 1.6334 | 56.28 | 6 | 210.3 | 8.4 | 39.7 | 10.9 |
| 1 0 49 | 1.5973 | 57.67 | 6 | 242.4 | 10.5 | 46.1 | 14.2 |
| 0 1 50 | 1.5796 | 58.37 | 6 | 262.3 | 12.0 | 50.2 | 16.5 |
| 1 0 52 | 1.5449 | 59.82 | 6 | 163.7 | 4.4 | 31.5 | 6.3 |
| 0 1 56 | 1.4783 | 62.81 | 6 | 72.3 | 0.8 | 14.3 | 1.2 |
| 1 0 58 | 1.4465 | 64.35 | 6 | 137.2 | 2.6 | 27.5 | 4.3 |
| 1 0 61 | 1.4006 | 66.73 | 6 | 177.9 | 4.1 | 36.2 | 7.0 |
| 1 1 0 | 1.3699 | 68.43 | 6 | 680.2 | 57.0 | 138.8 | 100.0 |
| 1 1 3 | 1.3689 | 68.49 | 12 | 128.8 | 4.1 | 25.5 | 6.7 |
| 1 0 64 | 1.3567 | 69.19 | 6 | 139.4 | 2.3 | 29.1 | 4.3 |

## Limits

Texture, absorption, anomalous scattering and diffuse scattering are left out.
